# Permittivity and Born charges: Si3Ge3C10Se2S2N20F20, polymorph S2

The nominal charges in Si3Ge3C10Se2S2N20F20 are Si +4, Ge +4, C +4, Se +4, S +4, N -3 and F -1.

## The electrons' response

A steady field polarises the electrons while the nuclei stay where they are. Density-functional perturbation theory gives that response, local fields included, here in r²SCAN in our DFT code, starting from a mesh of 4×3×2 k-points. The cell is the one that was relaxed for the vibrations, in r²SCAN+rVV10, and the axes are its Cartesian ones. The gap in this run is 0.59 eV.

It returned the following, as our script lays it out, with the sites numbered from 0 in the order C1, C2, C3, C4, C5, C6, C7, C8, C9, C10, N1, N2, N3, N4, N5, N6, N7, N8, N9, N10, N11, N12, N13, N14, N15, N16, N17, N18, N19, N20, F1, F2, F3, F4, F5, F6, F7, F8, F9, F10, F11, F12, F13, F14, F15, F16, F17, F18, F19, F20, Si1, Si2, Si3, S1, S2, Ge1, Ge2, Ge3, Se1, Se2.

```
  ε∞ (high-frequency dielectric tensor):
        4.811794     0.072134    -0.170734
        0.072134     2.168302     0.019409
       -0.170734     0.019409     2.205762
  Born effective charges Z* (e; rows j = field, columns β = displacement):
    site 0:
          2.414191    -0.706934     0.600441
         -0.028906     0.108383    -0.286471
         -0.334317    -0.244131     0.392368
    site 1:
         -1.187306     1.016533    -1.684406
          0.041046    -0.403694     0.154619
         -0.229300     0.135457    -0.669037
    site 2:
          3.693387     0.589271    -1.052536
          0.154302     0.003363     0.063736
         -0.601082     0.031243    -0.089304
    site 3:
          0.400347     0.149635     0.031023
         -0.016010     0.198898    -0.211958
          0.584432    -0.446722     1.650355
    site 4:
          0.285686    -0.380642    -0.385451
         -0.693438    -1.676788    -0.212591
         -0.585434    -0.456359     0.091207
    site 5:
         -0.702096     0.335866     0.369801
          0.435381     0.831038     0.094580
          0.504400     0.300371    -0.496753
    site 6:
         -2.598474    -0.113464    -0.031723
         -0.232497    -0.090306    -0.024020
          0.583492     0.047216    -0.193444
    site 7:
          1.190619     0.513893    -0.692242
          0.370456     2.294565     0.645708
         -0.789210     0.576419     1.177688
    site 8:
         -3.787883     0.077567     0.306708
         -0.106254    -0.105259     0.024533
          0.471999     0.041360    -0.147491
    site 9:
          0.644115     0.272022    -0.767200
          0.008605     0.459229    -0.166861
         -0.572434    -0.423611     4.515516
    site 10:
         -0.071480    -0.048173    -0.003700
         -0.008757    -0.004774     0.017958
          0.024654     0.029980    -0.031316
    site 11:
         -0.617782    -0.130371     0.459601
         -0.037135    -0.663294    -0.026825
         -0.266438    -0.037956    -4.162151
    site 12:
         -0.006732     0.000270    -0.005925
         -0.002813     0.017964     0.002041
         -0.016514     0.003345     0.024083
    site 13:
          0.045069    -0.012998    -0.011213
         -0.007095     0.000229    -0.001716
         -0.005430    -0.003019     0.015943
    site 14:
         -0.013855    -0.000125     0.029500
         -0.000953     0.013137     0.032547
          0.061885     0.030652    -0.015512
    site 15:
          0.010191    -0.001031     0.011923
         -0.016740     0.038487     0.009695
         -0.008749    -0.008134     0.014922
    site 16:
         -0.040031     0.062686     0.081232
         -0.006561     0.048236     0.014152
          0.069324    -0.005423    -0.056133
    site 17:
         -0.004227    -0.016268     0.020966
         -0.010931    -0.031297    -0.015682
          0.044452    -0.000874     0.002541
    site 18:
          0.073518    -0.024210    -0.016975
         -0.013147    -0.078127    -0.130717
         -0.023547     0.017609     0.004915
    site 19:
          0.002889    -0.020575     0.022198
         -0.031894    -0.004846     0.003563
         -0.002918    -0.037654    -0.047112
    site 20:
         -0.001932    -0.023931     0.001742
         -0.018085     0.008651     0.006136
         -0.026806     0.015959     0.025011
    site 21:
         -0.011717     0.005940    -0.031014
          0.014180     0.013111    -0.004746
          0.002293     0.035792     0.054931
    site 22:
          0.024459     0.019349    -0.012298
         -0.003930     0.049928     0.003979
         -0.012243    -0.024528     0.011113
    site 23:
         -0.050336     0.044195    -0.033457
          0.037771    -0.013175    -0.016024
         -0.011020    -0.020368     0.011913
    site 24:
         -0.069047    -0.019571    -0.009995
         -0.023464    -0.074635     0.038736
          0.006828    -0.069833     0.031743
    site 25:
          0.033140     0.030571     0.000410
         -0.006468     0.042725    -0.004662
          0.000161     0.002182     0.015032
    site 26:
         -0.025758     0.005574     0.020845
          0.011465     0.004416     0.016917
          0.026320     0.002383    -0.018195
    site 27:
         -0.055471    -0.070672    -0.013739
         -0.064366    -0.049078     0.014900
         -0.021630    -0.006035    -0.018721
    site 28:
          0.010232    -0.022743     0.003859
         -0.002902    -0.032588    -0.000679
          0.006628     0.014721    -0.014396
    site 29:
         -0.237900    -0.292608     0.546513
          0.084548    -0.361045     0.300783
          0.010413     0.427543    -3.242444
    site 30:
         -0.778367    -0.018237     0.253784
         -0.036751    -0.613572     0.070345
          0.235190     0.029679    -0.941808
    site 31:
         -0.643865     0.006919     0.130508
          0.041740    -0.759671    -0.276080
          0.147999    -0.175729    -0.973399
    site 32:
         -0.572317     0.140859    -0.017447
          0.167018    -0.755242     0.102246
         -0.264717     0.200337    -1.248775
    site 33:
         -0.666412    -0.208492     0.105784
         -0.240461    -0.895744     0.071387
          0.128138     0.194110    -0.721021
    site 34:
         -1.045506     0.467139    -0.104125
          0.573541    -1.334782     0.091639
          0.077924    -0.081997    -0.492087
    site 35:
         -0.631099     0.127962     0.067908
          0.105221    -1.053153    -0.107209
          0.020919    -0.131807    -0.705136
    site 36:
         -0.802015     0.078326     0.303938
          0.025690    -0.667040    -0.108003
          0.286882    -0.069570    -0.916694
    site 37:
         -0.748334    -0.135561    -0.182590
         -0.145346    -0.719015    -0.241732
         -0.192608    -0.127378    -0.799481
    site 38:
         -0.631919    -0.097208     0.145799
         -0.024465    -0.522446     0.133261
         -0.081657     0.083992    -1.546125
    site 39:
         -1.179617    -0.279939     0.254696
         -0.295507    -0.837569     0.146329
          0.275473     0.057196    -0.792416
    site 40:
         -0.830437    -0.279089    -0.156752
         -0.319398    -0.885786    -0.250539
         -0.019293    -0.077241    -0.633382
    site 41:
         -0.568931    -0.009751    -0.013143
          0.014381    -0.802874    -0.532172
         -0.017713    -0.396080    -1.512356
    site 42:
         -0.812574    -0.140477    -0.047782
         -0.136067    -0.633796    -0.033537
         -0.126918    -0.097266    -0.804253
    site 43:
         -1.530353     0.274906    -0.231447
          0.124146    -0.632542     0.029033
          0.084294     0.031622    -0.588104
    site 44:
         -0.686806    -0.215641     0.114430
         -0.212232    -0.733376     0.004194
         -0.188776    -0.245523    -0.954311
    site 45:
         -0.853010     0.227848    -0.208717
          0.190091    -0.982590     0.164704
         -0.087858     0.261363    -0.599320
    site 46:
         -0.656094     0.099892    -0.117576
          0.137734    -0.686054     0.366571
         -0.224729     0.283471    -1.097552
    site 47:
         -0.906731    -0.558972     0.529208
         -0.640646    -0.851496     0.279191
          0.494903     0.181578    -0.474196
    site 48:
         -0.808958     0.165097     0.290630
          0.160026    -0.621628    -0.177842
          0.281011    -0.285367    -1.245902
    site 49:
         -0.678056     0.180886    -0.084521
          0.177582    -0.904662     0.022373
         -0.077888     0.000461    -0.663203
    site 50:
          2.915047    -0.050605    -0.248217
         -0.016315     2.983922    -0.275509
         -0.030829    -0.041129     3.456420
    site 51:
          2.734696     0.203645     0.043549
          0.229644     3.173744     0.430783
          0.032973     0.141293     3.193185
    site 52:
          2.478651    -0.041588    -0.399538
         -0.023678     2.562021     0.235337
          0.625896     0.801037     5.276713
    site 53:
         -0.280979     0.009943     0.309704
          0.243814    -0.591831    -0.489449
          0.429523    -0.312904    -0.426154
    site 54:
          0.843795    -0.714574     1.441003
         -0.018416     0.137286     0.173415
         -0.013937     0.160164    -0.082390
    site 55:
          3.432537     0.270079    -0.302089
          0.413829     2.256325    -0.352634
         -0.350442    -0.305081     2.803133
    site 56:
          2.555075    -0.182401     0.230277
          0.228041     2.787551     0.032697
         -0.254353    -0.217060     2.350156
    site 57:
          1.967435    -0.392946    -0.034369
         -0.716032     2.526691     0.589751
         -0.340777     0.470491     2.244697
    site 58:
          0.172804    -0.215336    -0.092761
          0.214381    -0.416194    -0.455562
          0.076854    -0.149254     0.042841
    site 59:
         -0.133477     0.048263     0.264970
         -0.046975    -0.069933     0.015383
          0.184305    -0.110988     0.013650
  Z* charge neutrality: 0.03162401 e pre-enforcement
  ε∞ is read to err by 0.000092, Z* by 0.000429 e
```

This build chooses its own k-points for the field. Its relative estimates, times the values, put the error of ε∞ at 9.2e-05 and that of the charges at 0.000429 e.

The principal values of the electronic permittivity ε∞ are 2.153, 2.208 and 4.825, with a mean of 3.062. Their square roots, 1.467, 1.486 and 2.197, are the refractive indices well below the gap and above the vibrations.

## Born charges

A Born charge Z*(αβ) is the dipole along α that appears for each Å that the atom moves along β, which is also the force along β in a field along α. The charges have to sum to zero over the cell. Our DFT code's raw ones missed that by 0.032 e, which it took off itself. The printed tensors come to the following in e, for one atom of each site:

| Site | Atoms | Mean | Principal values of the symmetric part |
| --- | --- | --- | --- |
| C1 | 1 | 0.972 | -0.08 0.51 2.49 |
| C2 | 1 | -0.753 | -2.08 -0.34 0.16 |
| C3 | 1 | 1.202 | -0.31 0.02 3.90 |
| C4 | 1 | 0.750 | 0.07 0.40 1.78 |
| C5 | 1 | -0.433 | -1.92 -0.09 0.70 |
| C6 | 1 | -0.123 | -1.07 -0.28 0.98 |
| C7 | 1 | -0.961 | -2.64 -0.16 -0.08 |
| C8 | 1 | 1.554 | 0.18 1.91 2.58 |
| C9 | 1 | -1.347 | -3.83 -0.14 -0.07 |
| C10 | 1 | 1.873 | 0.38 0.58 4.65 |
| N1 | 1 | -0.036 | -0.09 -0.03 0.01 |
| N2 | 1 | -1.814 | -4.17 -0.73 -0.55 |
| N3 | 1 | 0.012 | -0.01 0.02 0.03 |
| N4 | 1 | 0.020 | 0.00 0.02 0.05 |
| N5 | 1 | -0.005 | -0.07 0.00 0.05 |
| N6 | 1 | 0.021 | 0.01 0.02 0.04 |
| N7 | 1 | -0.016 | -0.13 0.01 0.06 |
| N8 | 1 | -0.011 | -0.04 -0.03 0.04 |
| N9 | 1 | 0.000 | -0.11 0.03 0.08 |
| N10 | 1 | -0.016 | -0.05 -0.03 0.03 |
| N11 | 1 | 0.011 | -0.02 0.01 0.04 |
| N12 | 1 | 0.019 | -0.02 0.01 0.06 |
| N13 | 1 | 0.029 | 0.00 0.03 0.06 |
| N14 | 1 | -0.017 | -0.08 -0.01 0.04 |
| N15 | 1 | -0.037 | -0.09 -0.05 0.03 |
| N16 | 1 | 0.030 | 0.01 0.03 0.05 |
| N17 | 1 | -0.013 | -0.05 -0.01 0.02 |
| N18 | 1 | -0.041 | -0.12 -0.02 0.02 |
| N19 | 1 | -0.012 | -0.04 -0.01 0.01 |
| N20 | 1 | -1.280 | -3.31 -0.35 -0.18 |
| F1 | 1 | -0.778 | -1.12 -0.61 -0.60 |
| F2 | 1 | -0.792 | -1.15 -0.67 -0.56 |
| F3 | 1 | -0.859 | -1.33 -0.76 -0.48 |
| F4 | 1 | -0.761 | -1.11 -0.65 -0.52 |
| F5 | 1 | -0.957 | -1.73 -0.65 -0.49 |
| F6 | 1 | -0.796 | -1.12 -0.67 -0.60 |
| F7 | 1 | -0.795 | -1.18 -0.65 -0.56 |
| F8 | 1 | -0.756 | -1.10 -0.60 -0.57 |
| F9 | 1 | -0.900 | -1.56 -0.65 -0.49 |
| F10 | 1 | -0.937 | -1.46 -0.71 -0.63 |
| F11 | 1 | -0.783 | -1.21 -0.61 -0.52 |
| F12 | 1 | -0.961 | -1.74 -0.58 -0.56 |
| F13 | 1 | -0.750 | -0.96 -0.73 -0.56 |
| F14 | 1 | -0.917 | -1.58 -0.60 -0.57 |
| F15 | 1 | -0.791 | -1.06 -0.83 -0.49 |
| F16 | 1 | -0.812 | -1.24 -0.70 -0.49 |
| F17 | 1 | -0.813 | -1.34 -0.60 -0.50 |
| F18 | 1 | -0.744 | -1.71 -0.43 -0.09 |
| F19 | 1 | -0.892 | -1.48 -0.68 -0.52 |
| F20 | 1 | -0.749 | -1.01 -0.69 -0.54 |
| Si1 | 1 | 3.118 | 2.84 2.99 3.53 |
| Si2 | 1 | 3.034 | 2.63 2.96 3.51 |
| Si3 | 1 | 3.439 | 2.42 2.52 5.38 |
| S1 | 1 | -0.433 | -1.07 -0.31 0.07 |
| S2 | 1 | 0.300 | -0.61 0.23 1.29 |
| Ge1 | 1 | 2.831 | 2.08 2.71 3.71 |
| Ge2 | 1 | 2.564 | 2.33 2.55 2.81 |
| Ge3 | 1 | 2.246 | 1.59 1.96 3.19 |
| Se1 | 1 | -0.067 | -0.57 0.17 0.20 |
| Se2 | 1 | -0.063 | -0.30 -0.07 0.18 |

The mean Born charges are +0.27 on C (nominally +4), -0.16 on N (nominally -3), -0.83 on F (nominally -1), +3.20 on Si (nominally +4), -0.07 on S (nominally +4), +2.55 on Ge (nominally +4) and -0.07 on Se (nominally +4). A Born charge differs from the ion's own charge because electrons shift along the bonds as their lengths change. The nominal charges are only those assumed for the formula, and needn't be the ions' own.

## The lattice's part

In a slow field the ions move too, along the modes that were calculated for the vibrations at Γ. A mode with the mass-weighted eigenvector e has the dipole p(α) = Σ Z*(αβ) e(β)/√m, summed over the atoms, and adds 4π(e²/4πε₀) p(α) p(β)/(V ω²) to the permittivity, where e²/4πε₀ = 14.400 eV Å.

For the mode that adds most, at 368 cm⁻¹ (A), |p|² is 0.24690 e²/amu, ω² is 0.49931 eV/Å²/amu and V is 1020.26 Å³. So it adds 4π × 14.400 × 0.24690/(1020.26 × 0.49931) = 0.088 to the trace, or 0.029 to the mean. All the real modes that carry a dipole follow.

| cm⁻¹ | Symmetry | Dipole p (e/√amu) | Δε xx | yy | zz | yz | xz | xy | Mean |
| --- | --- | --- | --- | --- | --- | --- | --- | --- | --- |
| 17.2 | A | -0.0065 0.0127 0.0059 | 0.007 | 0.026 | 0.006 | 0.012 | -0.006 | -0.014 | 0.013 |
| 22.1 | A | 0.0042 0.0209 -0.0052 | 0.002 | 0.043 | 0.003 | -0.011 | -0.002 | 0.009 | 0.016 |
| 25.0 | A | -0.0004 0.0166 -0.0016 | 0.000 | 0.021 | 0.000 | -0.002 | 0.000 | -0.001 | 0.007 |
| 29.2 | A | 0.0017 0.0113 -0.0035 | 0.000 | 0.007 | 0.001 | -0.002 | 0.000 | 0.001 | 0.003 |
| 30.4 | A | 0.0103 -0.0037 0.0242 | 0.006 | 0.001 | 0.030 | -0.005 | 0.013 | -0.002 | 0.012 |
| 31.9 | A | -0.0057 0.0009 0.0050 | 0.002 | 0.000 | 0.001 | 0.000 | -0.001 | 0.000 | 0.001 |
| 35.2 | A | 0.0007 0.0127 -0.0134 | 0.000 | 0.006 | 0.007 | -0.007 | 0.000 | 0.000 | 0.004 |
| 36.5 | A | 0.0099 0.0111 0.0198 | 0.004 | 0.004 | 0.014 | 0.008 | 0.007 | 0.004 | 0.007 |
| 37.0 | A | 0.0028 -0.0162 0.0165 | 0.000 | 0.009 | 0.010 | -0.009 | 0.002 | -0.002 | 0.006 |
| 39.4 | A | -0.0146 0.0089 -0.0009 | 0.007 | 0.002 | 0.000 | 0.000 | 0.000 | -0.004 | 0.003 |
| 40.3 | A | 0.0174 0.0001 0.0163 | 0.009 | 0.000 | 0.008 | 0.000 | 0.008 | 0.000 | 0.006 |
| 41.1 | A | -0.0018 0.0069 -0.0100 | 0.000 | 0.001 | 0.003 | -0.002 | 0.001 | 0.000 | 0.001 |
| 41.9 | A | -0.0170 -0.0062 -0.0111 | 0.008 | 0.001 | 0.003 | 0.002 | 0.005 | 0.003 | 0.004 |
| 42.6 | A | 0.0012 0.0027 -0.0183 | 0.000 | 0.000 | 0.009 | -0.001 | -0.001 | 0.000 | 0.003 |
| 43.6 | A | 0.0024 0.0014 -0.0014 | 0.000 | 0.000 | 0.000 | 0.000 | 0.000 | 0.000 | 0.000 |
| 44.9 | A | -0.0031 0.0018 -0.0079 | 0.000 | 0.000 | 0.001 | 0.000 | 0.001 | 0.000 | 0.001 |
| 49.1 | A | 0.0121 -0.0161 0.0068 | 0.003 | 0.005 | 0.001 | -0.002 | 0.002 | -0.004 | 0.003 |
| 50.1 | A | -0.0057 -0.0057 -0.0089 | 0.001 | 0.001 | 0.002 | 0.001 | 0.001 | 0.001 | 0.001 |
| 50.8 | A | -0.0028 -0.0040 -0.0023 | 0.000 | 0.000 | 0.000 | 0.000 | 0.000 | 0.000 | 0.000 |
| 51.5 | A | -0.0153 0.0237 -0.0076 | 0.004 | 0.010 | 0.001 | -0.003 | 0.002 | -0.007 | 0.005 |
| 53.6 | A | 0.0002 0.0010 0.0037 | 0.000 | 0.000 | 0.000 | 0.000 | 0.000 | 0.000 | 0.000 |
| 55.6 | A | 0.0360 0.0096 0.0185 | 0.020 | 0.001 | 0.005 | 0.003 | 0.010 | 0.005 | 0.009 |
| 56.6 | A | 0.0222 0.0153 0.0240 | 0.007 | 0.004 | 0.009 | 0.006 | 0.008 | 0.005 | 0.007 |
| 59.2 | A | 0.0111 -0.0090 -0.0069 | 0.002 | 0.001 | 0.001 | 0.001 | -0.001 | -0.001 | 0.001 |
| 62.6 | A | 0.0125 0.0092 0.0249 | 0.002 | 0.001 | 0.008 | 0.003 | 0.004 | 0.001 | 0.004 |
| 63.0 | A | -0.0025 -0.0074 0.0277 | 0.000 | 0.001 | 0.009 | -0.002 | -0.001 | 0.000 | 0.003 |
| 64.4 | A | 0.0189 -0.0118 0.0206 | 0.004 | 0.002 | 0.005 | -0.003 | 0.005 | -0.003 | 0.004 |
| 66.0 | A | 0.0004 0.0213 -0.0082 | 0.000 | 0.005 | 0.001 | -0.002 | 0.000 | 0.000 | 0.002 |
| 66.6 | A | 0.0124 -0.0004 0.0334 | 0.002 | 0.000 | 0.012 | 0.000 | 0.005 | 0.000 | 0.005 |
| 68.5 | A | -0.0007 -0.0063 -0.0152 | 0.000 | 0.000 | 0.002 | 0.001 | 0.000 | 0.000 | 0.001 |
| 69.2 | A | 0.0098 -0.0062 -0.0017 | 0.001 | 0.000 | 0.000 | 0.000 | 0.000 | -0.001 | 0.000 |
| 71.4 | A | -0.0104 0.0213 -0.0360 | 0.001 | 0.004 | 0.012 | -0.007 | 0.004 | -0.002 | 0.006 |
| 72.8 | A | 0.0128 0.0043 -0.0105 | 0.001 | 0.000 | 0.001 | 0.000 | -0.001 | 0.001 | 0.001 |
| 74.4 | A | -0.0026 0.0013 0.0084 | 0.000 | 0.000 | 0.001 | 0.000 | 0.000 | 0.000 | 0.000 |
| 75.0 | A | -0.0215 0.0101 -0.0254 | 0.004 | 0.001 | 0.006 | -0.002 | 0.005 | -0.002 | 0.003 |
| 75.8 | A | 0.0028 -0.0009 0.0345 | 0.000 | 0.000 | 0.010 | 0.000 | 0.001 | 0.000 | 0.003 |
| 76.5 | A | -0.0034 0.0084 0.0100 | 0.000 | 0.001 | 0.001 | 0.001 | 0.000 | 0.000 | 0.001 |
| 80.8 | A | 0.0100 -0.0066 -0.0306 | 0.001 | 0.000 | 0.007 | 0.001 | -0.002 | 0.000 | 0.003 |
| 82.5 | A | 0.0306 -0.0294 0.0146 | 0.007 | 0.006 | 0.002 | -0.003 | 0.003 | -0.006 | 0.005 |
| 83.6 | A | 0.0003 -0.0196 -0.0265 | 0.000 | 0.003 | 0.005 | 0.004 | 0.000 | 0.000 | 0.003 |
| 84.1 | A | 0.0081 0.0140 0.0105 | 0.000 | 0.001 | 0.001 | 0.001 | 0.001 | 0.001 | 0.001 |
| 84.3 | A | 0.0052 -0.0090 -0.0107 | 0.000 | 0.001 | 0.001 | 0.001 | 0.000 | 0.000 | 0.001 |
| 87.9 | A | 0.0111 -0.0045 0.0097 | 0.001 | 0.000 | 0.001 | 0.000 | 0.001 | 0.000 | 0.000 |
| 88.6 | A | 0.0094 -0.0130 0.0361 | 0.001 | 0.001 | 0.008 | -0.003 | 0.002 | -0.001 | 0.003 |
| 90.3 | A | 0.0040 -0.0042 0.0193 | 0.000 | 0.000 | 0.002 | 0.000 | 0.000 | 0.000 | 0.001 |
| 91.8 | A | 0.0062 0.0174 -0.0090 | 0.000 | 0.002 | 0.000 | -0.001 | 0.000 | 0.001 | 0.001 |
| 93.1 | A | -0.0106 0.0052 0.0209 | 0.001 | 0.000 | 0.002 | 0.001 | -0.001 | 0.000 | 0.001 |
| 93.4 | A | -0.0145 0.0045 -0.0045 | 0.001 | 0.000 | 0.000 | 0.000 | 0.000 | 0.000 | 0.000 |
| 95.6 | A | 0.0015 0.0167 0.0185 | 0.000 | 0.001 | 0.002 | 0.002 | 0.000 | 0.000 | 0.001 |
| 96.6 | A | -0.0091 0.0051 -0.0137 | 0.000 | 0.000 | 0.001 | 0.000 | 0.001 | 0.000 | 0.001 |
| 100.3 | A | -0.0025 -0.0007 0.0096 | 0.000 | 0.000 | 0.000 | 0.000 | 0.000 | 0.000 | 0.000 |
| 101.4 | A | -0.0094 -0.0019 0.0308 | 0.000 | 0.000 | 0.004 | 0.000 | -0.001 | 0.000 | 0.002 |
| 102.3 | A | -0.0148 -0.0064 -0.0162 | 0.001 | 0.000 | 0.001 | 0.000 | 0.001 | 0.000 | 0.001 |
| 103.5 | A | 0.0210 0.0001 -0.0065 | 0.002 | 0.000 | 0.000 | 0.000 | -0.001 | 0.000 | 0.001 |
| 105.4 | A | 0.0034 -0.0023 -0.0187 | 0.000 | 0.000 | 0.002 | 0.000 | 0.000 | 0.000 | 0.001 |
| 106.1 | A | -0.0124 -0.0063 0.0080 | 0.001 | 0.000 | 0.000 | 0.000 | 0.000 | 0.000 | 0.000 |
| 108.1 | A | -0.0068 0.0064 -0.0007 | 0.000 | 0.000 | 0.000 | 0.000 | 0.000 | 0.000 | 0.000 |
| 110.0 | A | 0.0288 -0.0118 -0.0083 | 0.003 | 0.001 | 0.000 | 0.000 | -0.001 | -0.001 | 0.001 |
| 112.8 | A | -0.0010 0.0215 0.0202 | 0.000 | 0.002 | 0.002 | 0.002 | 0.000 | 0.000 | 0.001 |
| 113.6 | A | 0.0054 -0.0028 0.0029 | 0.000 | 0.000 | 0.000 | 0.000 | 0.000 | 0.000 | 0.000 |
| 116.9 | A | 0.0141 0.0188 0.0015 | 0.001 | 0.001 | 0.000 | 0.000 | 0.000 | 0.001 | 0.001 |
| 118.4 | A | -0.0193 -0.0009 -0.0239 | 0.001 | 0.000 | 0.002 | 0.000 | 0.002 | 0.000 | 0.001 |
| 121.0 | A | 0.0265 -0.0196 -0.0020 | 0.002 | 0.001 | 0.000 | 0.000 | 0.000 | -0.002 | 0.001 |
| 122.2 | A | -0.0169 0.0127 -0.0128 | 0.001 | 0.001 | 0.001 | -0.001 | 0.001 | -0.001 | 0.001 |
| 124.7 | A | -0.0156 -0.0303 0.0101 | 0.001 | 0.003 | 0.000 | -0.001 | 0.000 | 0.001 | 0.001 |
| 125.6 | A | 0.0411 0.0180 -0.0162 | 0.005 | 0.001 | 0.001 | -0.001 | -0.002 | 0.002 | 0.002 |
| 126.8 | A | 0.0044 -0.0085 0.0141 | 0.000 | 0.000 | 0.001 | 0.000 | 0.000 | 0.000 | 0.000 |
| 128.7 | A | -0.0093 0.0095 0.0201 | 0.000 | 0.000 | 0.001 | 0.001 | -0.001 | 0.000 | 0.001 |
| 131.9 | A | -0.0233 -0.0161 0.0071 | 0.002 | 0.001 | 0.000 | 0.000 | 0.000 | 0.001 | 0.001 |
| 134.5 | A | -0.0359 0.0067 0.0494 | 0.003 | 0.000 | 0.007 | 0.001 | -0.005 | -0.001 | 0.003 |
| 137.5 | A | 0.0084 0.0388 0.0586 | 0.000 | 0.004 | 0.009 | 0.006 | 0.001 | 0.001 | 0.004 |
| 142.9 | A | -0.0285 -0.0287 -0.0269 | 0.002 | 0.002 | 0.002 | 0.002 | 0.002 | 0.002 | 0.002 |
| 144.9 | A | 0.0092 0.0018 -0.0070 | 0.000 | 0.000 | 0.000 | 0.000 | 0.000 | 0.000 | 0.000 |
| 146.1 | A | 0.0541 0.0336 0.0078 | 0.007 | 0.003 | 0.000 | 0.001 | 0.001 | 0.004 | 0.003 |
| 148.9 | A | -0.0153 0.0271 -0.0830 | 0.001 | 0.002 | 0.015 | -0.005 | 0.003 | -0.001 | 0.006 |
| 151.1 | A | 0.0143 -0.0146 -0.0017 | 0.000 | 0.000 | 0.000 | 0.000 | 0.000 | 0.000 | 0.000 |
| 153.8 | A | 0.0665 0.0717 0.0450 | 0.009 | 0.010 | 0.004 | 0.007 | 0.006 | 0.010 | 0.008 |
| 154.9 | A | 0.0666 0.0425 -0.0568 | 0.009 | 0.004 | 0.006 | -0.005 | -0.008 | 0.006 | 0.006 |
| 160.4 | A | -0.0446 -0.0656 -0.0012 | 0.004 | 0.008 | 0.000 | 0.000 | 0.000 | 0.005 | 0.004 |
| 161.7 | A | 0.0883 -0.0220 0.0083 | 0.014 | 0.001 | 0.000 | 0.000 | 0.001 | -0.004 | 0.005 |
| 170.8 | A | 0.0085 0.0133 0.0266 | 0.000 | 0.000 | 0.001 | 0.001 | 0.000 | 0.000 | 0.001 |
| 178.3 | A | 0.0060 -0.0743 0.0605 | 0.000 | 0.008 | 0.006 | -0.007 | 0.001 | -0.001 | 0.005 |
| 179.5 | A | -0.1853 -0.0662 0.0960 | 0.051 | 0.007 | 0.014 | -0.010 | -0.027 | 0.018 | 0.024 |
| 202.5 | A | -0.0005 0.0141 -0.0115 | 0.000 | 0.000 | 0.000 | 0.000 | 0.000 | 0.000 | 0.000 |
| 210.5 | A | -0.0058 0.0594 0.0517 | 0.000 | 0.004 | 0.003 | 0.003 | 0.000 | 0.000 | 0.002 |
| 219.1 | A | -0.0410 0.0077 0.0876 | 0.002 | 0.000 | 0.008 | 0.001 | -0.004 | 0.000 | 0.003 |
| 232.6 | A | -0.0275 0.1217 -0.0101 | 0.001 | 0.013 | 0.000 | -0.001 | 0.000 | -0.003 | 0.005 |
| 238.7 | A | -0.1587 0.0183 0.0586 | 0.021 | 0.000 | 0.003 | 0.001 | -0.008 | -0.002 | 0.008 |
| 239.1 | A | 0.0254 0.1978 0.1139 | 0.001 | 0.033 | 0.011 | 0.019 | 0.002 | 0.004 | 0.015 |
| 243.6 | A | 0.0496 -0.0162 -0.0324 | 0.002 | 0.000 | 0.001 | 0.000 | -0.001 | -0.001 | 0.001 |
| 247.5 | A | 0.0920 0.1315 0.0425 | 0.007 | 0.014 | 0.001 | 0.004 | 0.003 | 0.010 | 0.007 |
| 249.5 | A | 0.0364 0.0903 0.0531 | 0.001 | 0.006 | 0.002 | 0.004 | 0.001 | 0.003 | 0.003 |
| 257.3 | A | 0.0581 0.0244 -0.0415 | 0.002 | 0.000 | 0.001 | -0.001 | -0.002 | 0.001 | 0.001 |
| 261.0 | A | 0.0784 -0.0033 -0.0297 | 0.004 | 0.000 | 0.001 | 0.000 | -0.002 | 0.000 | 0.002 |
| 265.1 | A | 0.0232 -0.0132 -0.0136 | 0.000 | 0.000 | 0.000 | 0.000 | 0.000 | 0.000 | 0.000 |
| 269.9 | A | 0.0972 0.0127 -0.0108 | 0.006 | 0.000 | 0.000 | 0.000 | -0.001 | 0.001 | 0.002 |
| 271.6 | A | 0.0209 0.0048 0.0716 | 0.000 | 0.000 | 0.003 | 0.000 | 0.001 | 0.000 | 0.001 |
| 273.1 | A | -0.0008 0.0044 0.0352 | 0.000 | 0.000 | 0.001 | 0.000 | 0.000 | 0.000 | 0.000 |
| 279.7 | A | 0.0964 -0.0127 -0.0509 | 0.006 | 0.000 | 0.002 | 0.000 | -0.003 | -0.001 | 0.002 |
| 285.0 | A | -0.0551 -0.0158 0.1697 | 0.002 | 0.000 | 0.017 | -0.002 | -0.006 | 0.001 | 0.006 |
| 289.1 | A | -0.0066 -0.1309 -0.1248 | 0.000 | 0.010 | 0.009 | 0.009 | 0.000 | 0.001 | 0.006 |
| 290.5 | A | 0.2165 -0.1004 -0.0312 | 0.027 | 0.006 | 0.001 | 0.002 | -0.004 | -0.012 | 0.011 |
| 301.1 | A | 0.1178 0.1532 -0.1044 | 0.007 | 0.012 | 0.006 | -0.009 | -0.007 | 0.010 | 0.009 |
| 308.0 | A | 0.2814 0.0918 -0.2738 | 0.040 | 0.004 | 0.038 | -0.013 | -0.039 | 0.013 | 0.028 |
| 315.0 | A | 0.0890 0.0631 0.1152 | 0.004 | 0.002 | 0.006 | 0.004 | 0.005 | 0.003 | 0.004 |
| 328.9 | A | 0.1556 0.0819 -0.0841 | 0.011 | 0.003 | 0.003 | -0.003 | -0.006 | 0.006 | 0.006 |
| 346.8 | A | -0.1003 -0.1984 -0.1258 | 0.004 | 0.016 | 0.006 | 0.010 | 0.005 | 0.008 | 0.009 |
| 363.6 | A | -0.0055 -0.0524 0.0476 | 0.000 | 0.001 | 0.001 | -0.001 | 0.000 | 0.000 | 0.001 |
| 365.8 | A | -0.1422 0.2739 -0.0186 | 0.007 | 0.027 | 0.000 | -0.002 | 0.001 | -0.014 | 0.011 |
| 368.5 | A | 0.0902 0.1373 0.4690 | 0.003 | 0.007 | 0.078 | 0.023 | 0.015 | 0.004 | 0.029 |
| 372.2 | A | 0.2865 0.0291 -0.1736 | 0.029 | 0.000 | 0.010 | -0.002 | -0.017 | 0.003 | 0.013 |
| 372.5 | A | 0.1865 0.0960 -0.0289 | 0.012 | 0.003 | 0.000 | -0.001 | -0.002 | 0.006 | 0.005 |
| 375.0 | A | 0.0243 -0.0392 0.1246 | 0.000 | 0.001 | 0.005 | -0.002 | 0.001 | 0.000 | 0.002 |
| 376.9 | A | -0.0279 -0.0227 0.1165 | 0.000 | 0.000 | 0.005 | -0.001 | -0.001 | 0.000 | 0.002 |
| 377.9 | A | -0.0285 0.2939 -0.0247 | 0.000 | 0.029 | 0.000 | -0.002 | 0.000 | -0.003 | 0.010 |
| 383.0 | A | -0.0113 0.0908 -0.2166 | 0.000 | 0.003 | 0.015 | -0.006 | 0.001 | 0.000 | 0.006 |
| 397.2 | A | -0.1930 -0.0511 -0.2871 | 0.011 | 0.001 | 0.025 | 0.004 | 0.017 | 0.003 | 0.012 |
| 424.9 | A | 0.1686 -0.0196 -0.1451 | 0.008 | 0.000 | 0.006 | 0.001 | -0.007 | -0.001 | 0.004 |
| 465.9 | A | 0.0633 -0.0024 0.0427 | 0.001 | 0.000 | 0.000 | 0.000 | 0.001 | 0.000 | 0.000 |
| 475.5 | A | 0.0883 -0.0177 0.0604 | 0.002 | 0.000 | 0.001 | 0.000 | 0.001 | 0.000 | 0.001 |
| 487.4 | A | -0.0654 0.0069 0.1753 | 0.001 | 0.000 | 0.006 | 0.000 | -0.002 | 0.000 | 0.002 |
| 500.2 | A | 0.0515 -0.0482 -0.0791 | 0.001 | 0.000 | 0.001 | 0.001 | -0.001 | 0.000 | 0.001 |
| 540.7 | A | -0.3797 -0.0885 0.2101 | 0.024 | 0.001 | 0.007 | -0.003 | -0.013 | 0.006 | 0.011 |
| 546.8 | A | 0.1743 -0.1073 0.1712 | 0.005 | 0.002 | 0.005 | -0.003 | 0.005 | -0.003 | 0.004 |
| 572.6 | A | 0.1045 -0.0252 -0.0176 | 0.002 | 0.000 | 0.000 | 0.000 | 0.000 | 0.000 | 0.001 |
| 622.4 | A | 0.1980 0.2965 0.0411 | 0.005 | 0.011 | 0.000 | 0.002 | 0.001 | 0.007 | 0.005 |
| 627.0 | A | -0.1720 0.0693 0.2794 | 0.004 | 0.001 | 0.010 | 0.002 | -0.006 | -0.001 | 0.005 |
| 647.9 | A | 0.1193 -0.0273 0.0137 | 0.002 | 0.000 | 0.000 | 0.000 | 0.000 | 0.000 | 0.001 |
| 667.8 | A | 0.2530 -0.1369 -0.3107 | 0.007 | 0.002 | 0.010 | 0.005 | -0.008 | -0.004 | 0.006 |
| 678.8 | A | -0.3318 -0.1052 -0.4103 | 0.012 | 0.001 | 0.018 | 0.005 | 0.014 | 0.004 | 0.010 |
| 685.2 | A | 0.0134 0.0274 0.2411 | 0.000 | 0.000 | 0.006 | 0.001 | 0.000 | 0.000 | 0.002 |
| 685.9 | A | 0.1284 -0.0857 0.2011 | 0.002 | 0.001 | 0.004 | -0.002 | 0.003 | -0.001 | 0.002 |
| 691.4 | A | 0.2314 -0.4356 -0.2041 | 0.005 | 0.019 | 0.004 | 0.009 | -0.005 | -0.010 | 0.010 |
| 700.6 | A | 0.2483 0.1740 -0.1488 | 0.006 | 0.003 | 0.002 | -0.003 | -0.004 | 0.004 | 0.004 |
| 711.2 | A | 0.2724 -0.0805 0.1693 | 0.007 | 0.001 | 0.003 | -0.001 | 0.004 | -0.002 | 0.003 |
| 721.3 | A | -0.2236 0.3051 0.0677 | 0.005 | 0.009 | 0.000 | 0.002 | -0.001 | -0.006 | 0.005 |
| 724.1 | A | 0.0382 -0.1410 0.3230 | 0.000 | 0.002 | 0.010 | -0.004 | 0.001 | 0.000 | 0.004 |
| 730.4 | A | -0.1559 -0.1446 -0.2085 | 0.002 | 0.002 | 0.004 | 0.003 | 0.003 | 0.002 | 0.003 |
| 781.7 | A | -0.0071 0.0086 0.0128 | 0.000 | 0.000 | 0.000 | 0.000 | 0.000 | 0.000 | 0.000 |
| 784.0 | A | 0.0085 -0.0038 0.0519 | 0.000 | 0.000 | 0.000 | 0.000 | 0.000 | 0.000 | 0.000 |
| 813.2 | A | -0.2084 0.0289 -0.0869 | 0.003 | 0.000 | 0.001 | 0.000 | 0.001 | 0.000 | 0.001 |
| 817.5 | A | 0.1313 0.2140 -0.0240 | 0.001 | 0.003 | 0.000 | 0.000 | 0.000 | 0.002 | 0.002 |
| 830.2 | A | 0.0827 -0.0088 0.0572 | 0.000 | 0.000 | 0.000 | 0.000 | 0.000 | 0.000 | 0.000 |
| 867.7 | A | 0.0231 0.2216 0.8009 | 0.000 | 0.003 | 0.041 | 0.011 | 0.001 | 0.000 | 0.015 |
| 915.7 | A | 0.2832 0.0045 -0.1971 | 0.005 | 0.000 | 0.002 | 0.000 | -0.003 | 0.000 | 0.002 |
| 982.1 | A | 0.4662 -0.5790 0.0134 | 0.011 | 0.017 | 0.000 | 0.000 | 0.000 | -0.013 | 0.009 |
| 991.9 | A | -0.1895 0.1355 0.7759 | 0.002 | 0.001 | 0.030 | 0.005 | -0.007 | -0.001 | 0.011 |
| 998.4 | A | 0.1227 -0.3118 0.1318 | 0.001 | 0.005 | 0.001 | -0.002 | 0.001 | -0.002 | 0.002 |
| 1003.3 | A | -0.4883 -0.1604 -0.1531 | 0.011 | 0.001 | 0.001 | 0.001 | 0.004 | 0.004 | 0.005 |
| 1005.6 | A | -0.1262 -0.4191 0.0164 | 0.001 | 0.008 | 0.000 | 0.000 | 0.000 | 0.003 | 0.003 |
| 1013.5 | A | 0.5230 0.3999 -0.4640 | 0.013 | 0.008 | 0.010 | -0.009 | -0.011 | 0.010 | 0.010 |
| 1020.1 | A | -0.1486 0.4103 -0.3141 | 0.001 | 0.008 | 0.005 | -0.006 | 0.002 | -0.003 | 0.004 |
| 1024.3 | A | 0.0063 -0.1663 -0.5137 | 0.000 | 0.001 | 0.012 | 0.004 | 0.000 | 0.000 | 0.004 |
| 1026.3 | A | -0.3220 -0.1753 -0.0721 | 0.005 | 0.001 | 0.000 | 0.001 | 0.001 | 0.003 | 0.002 |
| 1084.0 | A | -0.4129 -0.0398 0.0354 | 0.007 | 0.000 | 0.000 | 0.000 | -0.001 | 0.001 | 0.002 |
| 1225.0 | A | 0.4981 0.3836 -0.2837 | 0.008 | 0.005 | 0.003 | -0.003 | -0.005 | 0.006 | 0.005 |
| 1277.2 | A | 0.0294 0.6864 0.3583 | 0.000 | 0.014 | 0.004 | 0.007 | 0.000 | 0.001 | 0.006 |
| 1317.6 | A | -0.7038 0.0975 -0.1202 | 0.014 | 0.000 | 0.000 | 0.000 | 0.002 | -0.002 | 0.005 |
| 1335.6 | A | 0.3240 0.0190 -0.4953 | 0.003 | 0.000 | 0.007 | 0.000 | -0.004 | 0.000 | 0.003 |
| 1373.5 | A | 0.6633 0.0274 0.1844 | 0.011 | 0.000 | 0.001 | 0.000 | 0.003 | 0.000 | 0.004 |
| 1487.8 | A | -0.0596 0.4787 0.2652 | 0.000 | 0.005 | 0.002 | 0.003 | 0.000 | -0.001 | 0.002 |
| 1514.2 | A | -0.2218 0.1136 -0.2867 | 0.001 | 0.000 | 0.002 | -0.001 | 0.001 | -0.001 | 0.001 |
| 1605.2 | A | -0.0167 0.1363 -0.1806 | 0.000 | 0.000 | 0.001 | 0.000 | 0.000 | 0.000 | 0.000 |
| 2175.9 | A | 1.6229 0.0617 -0.3777 | 0.027 | 0.000 | 0.001 | 0.000 | -0.006 | 0.001 | 0.009 |
| 2295.6 | A | 0.1537 0.0797 -1.8181 | 0.000 | 0.000 | 0.030 | -0.001 | -0.003 | 0.000 | 0.010 |
| 2405.9 | A | -0.0094 -0.0032 -0.0050 | 0.000 | 0.000 | 0.000 | 0.000 | 0.000 | 0.000 | 0.000 |
| 2406.9 | A | 0.0061 0.0032 -0.0105 | 0.000 | 0.000 | 0.000 | 0.000 | 0.000 | 0.000 | 0.000 |
| 2407.7 | A | -0.0246 -0.0188 -0.0073 | 0.000 | 0.000 | 0.000 | 0.000 | 0.000 | 0.000 | 0.000 |
| 2408.8 | A | 0.0055 -0.0020 -0.0078 | 0.000 | 0.000 | 0.000 | 0.000 | 0.000 | 0.000 | 0.000 |
| 2409.2 | A | 0.0073 0.0163 -0.0224 | 0.000 | 0.000 | 0.000 | 0.000 | 0.000 | 0.000 | 0.000 |
| 2410.9 | A | 0.0184 -0.0055 -0.0093 | 0.000 | 0.000 | 0.000 | 0.000 | 0.000 | 0.000 | 0.000 |
| 2411.8 | A | -0.0034 0.0047 -0.0028 | 0.000 | 0.000 | 0.000 | 0.000 | 0.000 | 0.000 | 0.000 |
| 2413.1 | A | -0.0023 0.0004 0.0143 | 0.000 | 0.000 | 0.000 | 0.000 | 0.000 | 0.000 | 0.000 |
| 2415.7 | A | 0.0022 0.0001 -0.0150 | 0.000 | 0.000 | 0.000 | 0.000 | 0.000 | 0.000 | 0.000 |

The modes at 7 cm⁻¹ (A), 13 cm⁻¹ (A) and 16 cm⁻¹ (A) can't be told from zero, as the noise in the force constants is worth up to 26 cm⁻¹ there.

Since a mode that carries a dipole isn't safely real, the harmonic static permittivity isn't defined. ε∞ and the real modes alone give a mean of 3.74.

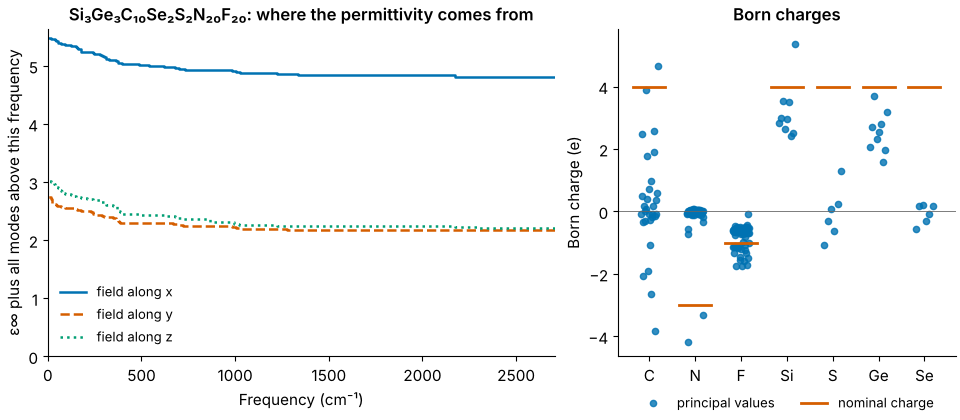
Left: the diagonal entries of the permittivity of polymorph S2 of Si3Ge3C10Se2S2N20F20, as ε∞ plus what each real polar mode adds, summed from the highest mode down. Modes that aren't safely real are left out, so they don't reach a static value. Right: the three principal values of the Born charge of each site, by element.

## Longitudinal modes

A long longitudinal wave of polarisation carries its own field, which stiffens it. For a wave along the unit vector q, the dynamical matrix gains 4π(e²/4πε₀) (q·p)(q·p)′/(V q·ε∞·q) between any two polar modes. The table has the polar modes' frequencies in cm⁻¹, in order, without that field and for waves along each axis. A row needn't be one mode throughout, since the field mixes them.

| No field | q along x | q along y | q along z |
| --- | --- | --- | --- |
| 7.0 | 7.1 | 7.4 | 7.0 |
| 13.1 | 13.1 | 13.1 | 13.1 |
| 15.6 | 15.6 | 15.6 | 15.7 |
| 17.2 | 17.2 | 17.2 | 17.2 |
| 22.1 | 22.1 | 22.3 | 22.1 |
| 25.0 | 25.0 | 25.1 | 25.0 |
| 29.2 | 29.2 | 29.3 | 29.2 |
| 30.4 | 30.4 | 30.4 | 30.6 |
| 31.9 | 31.9 | 31.9 | 31.9 |
| 35.2 | 35.2 | 35.2 | 35.2 |
| 36.5 | 36.5 | 36.5 | 36.6 |
| 37.0 | 37.0 | 37.1 | 37.1 |
| 39.4 | 39.4 | 39.4 | 39.4 |
| 40.3 | 40.3 | 40.3 | 40.3 |
| 41.1 | 41.1 | 41.1 | 41.1 |
| 41.9 | 42.0 | 41.9 | 42.0 |
| 42.6 | 42.6 | 42.6 | 42.7 |
| 43.6 | 43.6 | 43.6 | 43.6 |
| 44.9 | 44.9 | 44.9 | 44.9 |
| 49.1 | 49.1 | 49.1 | 49.1 |
| 50.1 | 50.1 | 50.1 | 50.1 |
| 50.8 | 50.8 | 50.8 | 50.8 |
| 51.5 | 51.6 | 51.6 | 51.6 |
| 53.6 | 53.6 | 53.6 | 53.6 |
| 55.6 | 55.7 | 55.6 | 55.7 |
| 56.6 | 56.6 | 56.6 | 56.7 |
| 59.2 | 59.2 | 59.2 | 59.2 |
| 62.6 | 62.7 | 62.7 | 62.7 |
| 63.0 | 63.0 | 63.0 | 63.1 |
| 64.4 | 64.4 | 64.4 | 64.5 |
| 66.0 | 66.0 | 66.0 | 66.0 |
| 66.6 | 66.6 | 66.6 | 66.7 |
| 68.5 | 68.5 | 68.5 | 68.6 |
| 69.2 | 69.2 | 69.2 | 69.2 |
| 71.4 | 71.4 | 71.5 | 71.6 |
| 72.8 | 72.8 | 72.8 | 72.8 |
| 74.4 | 74.4 | 74.4 | 74.4 |
| 75.0 | 75.0 | 75.0 | 75.1 |
| 75.8 | 75.8 | 75.8 | 76.0 |
| 76.5 | 76.5 | 76.5 | 76.6 |
| 80.8 | 80.8 | 80.8 | 80.9 |
| 82.5 | 82.5 | 82.6 | 82.5 |
| 83.6 | 83.6 | 83.6 | 83.6 |
| 84.1 | 84.1 | 84.2 | 84.1 |
| 84.3 | 84.3 | 84.3 | 84.3 |
| 87.9 | 87.9 | 87.9 | 87.9 |
| 88.6 | 88.6 | 88.6 | 88.7 |
| 90.3 | 90.3 | 90.3 | 90.4 |
| 91.8 | 91.8 | 91.8 | 91.8 |
| 93.1 | 93.1 | 93.1 | 93.1 |
| 93.4 | 93.4 | 93.4 | 93.4 |
| 95.6 | 95.6 | 95.7 | 95.7 |
| 96.6 | 96.6 | 96.6 | 96.6 |
| 100.3 | 100.3 | 100.3 | 100.3 |
| 101.4 | 101.4 | 101.4 | 101.5 |
| 102.3 | 102.3 | 102.3 | 102.3 |
| 103.5 | 103.5 | 103.5 | 103.5 |
| 105.4 | 105.4 | 105.4 | 105.4 |
| 106.1 | 106.1 | 106.1 | 106.1 |
| 108.1 | 108.1 | 108.1 | 108.1 |
| 110.0 | 110.0 | 110.0 | 110.0 |
| 112.8 | 112.8 | 112.8 | 112.8 |
| 113.6 | 113.6 | 113.6 | 113.6 |
| 116.9 | 116.9 | 116.9 | 116.9 |
| 118.4 | 118.4 | 118.4 | 118.4 |
| 121.0 | 121.0 | 121.0 | 121.0 |
| 122.2 | 122.2 | 122.2 | 122.2 |
| 124.7 | 124.7 | 124.8 | 124.7 |
| 125.6 | 125.7 | 125.7 | 125.6 |
| 126.8 | 126.8 | 126.8 | 126.8 |
| 128.7 | 128.7 | 128.7 | 128.8 |
| 131.9 | 131.9 | 131.9 | 131.9 |
| 134.5 | 134.5 | 134.5 | 134.6 |
| 137.5 | 137.5 | 137.6 | 137.7 |
| 142.9 | 142.9 | 143.0 | 143.0 |
| 144.9 | 145.0 | 144.9 | 145.0 |
| 146.1 | 146.2 | 146.2 | 146.1 |
| 148.9 | 148.9 | 149.0 | 149.3 |
| 151.1 | 151.1 | 151.1 | 151.1 |
| 153.8 | 153.9 | 154.0 | 153.9 |
| 154.9 | 155.1 | 155.1 | 155.2 |
| 160.4 | 160.5 | 160.7 | 160.4 |
| 161.7 | 161.9 | 161.7 | 161.7 |
| 170.8 | 170.8 | 170.9 | 170.9 |
| 178.3 | 178.3 | 178.6 | 178.5 |
| 179.5 | 180.4 | 179.8 | 180.0 |
| 202.5 | 202.5 | 202.5 | 202.5 |
| 210.5 | 210.5 | 210.6 | 210.6 |
| 219.1 | 219.1 | 219.1 | 219.3 |
| 232.6 | 232.6 | 233.0 | 232.6 |
| 238.7 | 239.0 | 238.7 | 238.7 |
| 239.1 | 239.2 | 240.6 | 239.6 |
| 243.6 | 243.7 | 243.6 | 243.6 |
| 247.5 | 247.7 | 248.2 | 247.6 |
| 249.5 | 249.5 | 250.1 | 249.6 |
| 257.3 | 257.3 | 257.3 | 257.3 |
| 261.0 | 261.1 | 261.0 | 261.0 |
| 265.1 | 265.1 | 265.1 | 265.1 |
| 269.9 | 270.0 | 269.9 | 269.9 |
| 271.6 | 271.6 | 271.6 | 271.7 |
| 273.1 | 273.1 | 273.1 | 273.1 |
| 279.7 | 279.8 | 279.7 | 279.8 |
| 285.0 | 285.0 | 285.0 | 285.7 |
| 289.1 | 289.1 | 289.5 | 289.6 |
| 290.5 | 291.2 | 290.9 | 290.5 |
| 301.1 | 301.3 | 301.8 | 301.3 |
| 308.0 | 309.3 | 308.3 | 310.1 |
| 315.0 | 315.2 | 315.2 | 315.5 |
| 328.9 | 329.2 | 329.1 | 329.1 |
| 346.8 | 347.0 | 347.8 | 347.2 |
| 363.6 | 363.6 | 363.6 | 363.6 |
| 365.8 | 366.0 | 367.2 | 365.8 |
| 368.5 | 368.6 | 369.3 | 371.2 |
| 372.2 | 372.4 | 372.2 | 372.4 |
| 372.5 | 373.9 | 372.7 | 373.8 |
| 375.0 | 375.0 | 375.0 | 375.8 |
| 376.9 | 377.0 | 376.9 | 377.7 |
| 377.9 | 378.0 | 380.9 | 378.1 |
| 383.0 | 383.0 | 383.7 | 384.9 |
| 397.2 | 397.6 | 397.3 | 400.1 |
| 424.9 | 425.2 | 424.9 | 425.5 |
| 465.9 | 465.9 | 465.9 | 465.9 |
| 475.5 | 475.6 | 475.5 | 475.6 |
| 487.4 | 487.5 | 487.4 | 488.1 |
| 500.2 | 500.2 | 500.2 | 500.3 |
| 540.7 | 541.9 | 540.9 | 541.5 |
| 546.8 | 547.1 | 547.0 | 547.4 |
| 572.6 | 572.7 | 572.6 | 572.6 |
| 622.4 | 622.7 | 623.8 | 622.4 |
| 627.0 | 627.2 | 627.1 | 628.1 |
| 647.9 | 648.0 | 647.9 | 647.9 |
| 667.8 | 668.2 | 668.1 | 668.9 |
| 678.8 | 679.5 | 678.9 | 680.7 |
| 685.2 | 685.2 | 685.3 | 685.6 |
| 685.9 | 686.0 | 685.9 | 687.3 |
| 691.4 | 691.8 | 694.1 | 692.3 |
| 700.6 | 701.1 | 701.2 | 701.0 |
| 711.2 | 711.8 | 711.3 | 711.7 |
| 721.3 | 721.7 | 722.5 | 721.3 |
| 724.1 | 724.1 | 724.7 | 725.6 |
| 730.4 | 730.6 | 730.8 | 731.3 |
| 781.7 | 781.7 | 781.7 | 781.7 |
| 784.0 | 784.0 | 784.0 | 784.1 |
| 813.2 | 813.4 | 813.2 | 813.3 |
| 817.5 | 817.6 | 818.1 | 817.5 |
| 830.2 | 830.2 | 830.2 | 830.2 |
| 867.7 | 867.7 | 868.3 | 875.2 |
| 915.7 | 916.2 | 915.7 | 916.2 |
| 982.1 | 983.1 | 984.9 | 982.1 |
| 991.9 | 992.0 | 992.0 | 996.7 |
| 998.4 | 998.5 | 999.2 | 998.9 |
| 1003.3 | 1004.3 | 1003.4 | 1003.6 |
| 1005.6 | 1005.7 | 1007.4 | 1005.6 |
| 1013.5 | 1015.0 | 1015.2 | 1015.5 |
| 1020.1 | 1020.2 | 1022.5 | 1021.0 |
| 1024.3 | 1024.3 | 1024.9 | 1026.2 |
| 1026.3 | 1026.9 | 1027.4 | 1030.0 |
| 1084.0 | 1084.8 | 1084.0 | 1084.0 |
| 1225.0 | 1226.0 | 1226.3 | 1225.7 |
| 1277.2 | 1277.2 | 1281.6 | 1278.3 |
| 1317.6 | 1319.4 | 1317.7 | 1317.7 |
| 1335.6 | 1336.0 | 1335.6 | 1337.7 |
| 1373.5 | 1375.2 | 1373.5 | 1373.8 |
| 1487.8 | 1487.8 | 1489.6 | 1488.3 |
| 1514.2 | 1514.4 | 1514.3 | 1514.8 |
| 1605.2 | 1605.2 | 1605.3 | 1605.4 |
| 2175.9 | 2182.0 | 2175.9 | 2176.5 |
| 2295.6 | 2295.6 | 2295.6 | 2311.7 |
| 2405.9 | 2405.9 | 2405.9 | 2405.9 |
| 2406.9 | 2406.9 | 2406.9 | 2406.9 |
| 2407.7 | 2407.7 | 2407.7 | 2407.7 |
| 2408.8 | 2408.8 | 2408.8 | 2408.8 |
| 2409.2 | 2409.2 | 2409.2 | 2409.2 |
| 2410.9 | 2410.9 | 2410.9 | 2410.9 |
| 2411.8 | 2411.8 | 2411.8 | 2411.8 |
| 2413.1 | 2413.1 | 2413.1 | 2413.1 |
| 2415.7 | 2415.7 | 2415.7 | 2415.7 |

Over all directions the highest polar vibration reaches 2416 cm⁻¹, against 2416 without the field.

## Error bars

The mean of ε∞ is 3.06 ± 0.01. None of the tests changes it in these digits.

The error bars are numerical, and rounded up. They leave out the functional's own error, which is usually the larger, and all effects of temperature.

```
Our DFT code, r²SCAN, ε∞ and the Born charges: 60 atoms (P1 at rest), 4×3×2 k-points, 500 eV, 155 s on one NVIDIA H100 GPU
```

## Limits

The static value is harmonic, at 0 K and fixed cell shape, and leaves out any conduction by ions or electrons. The gap in r²SCAN is 0.59 eV. Such functionals usually make gaps too narrow, which makes ε∞ too high.
